# Fermi surface and conduction: BaZn3Au5, polymorph S248

The bands are VASP's, in r²SCAN, with a Hubbard U where the polymorph has one.

BaZn3Au5 is treated as an alloy, with no charges.

## Fermi surface and conduction of BaZn3Au5 (S248)

The values are those of state S248, which stands for the polymorph.

The cell, in Å, is the one relaxed in r²SCAN+rVV10, with 18 atoms. Tensors are in its Cartesian frame.

```
    5.5351    -0.0433     0.0119
    0.4373     7.3551     0.0537
    1.2801     1.4750     8.9309
```

The density was found in r²SCAN without spin polarisation or U, in VASP, with plane waves to 500 eV on a 6×5×4 mesh. The levels were then calculated on a 12×10×8 mesh, at 484 distinct points, and BoltzTraP2's Fourier series carried them to a 99×75×55 one. All that took 5521 s on 16 CPUs (AMD EPYC). These are the levels of the 6 bands that come nearest to the Fermi level, in eV from VASP's value of it, at the 120 points where one is nearest.

| k | Band 139 | Band 140 | Band 141 | Band 142 | Band 143 | Band 144 |
| --- | --- | --- | --- | --- | --- | --- |
| (−0.167, 0.3, 0.25) | −1.081 | −0.677 | 0.000 | 0.243 | 0.360 | 0.619 |
| (0.167, −0.4, 0.375) | −0.832 | −0.289 | 0.000 | 0.154 | 0.568 | 0.705 |
| (0.333, 0.5, 0.5) | −0.900 | −0.653 | −0.001 | 0.606 | 0.724 | 0.935 |
| (−0.167, −0.4, 0.125) | −0.899 | −0.374 | 0.002 | 0.327 | 0.721 | 0.952 |
| (0.167, 0.4, 0) | −0.878 | −0.352 | 0.003 | 0.381 | 0.722 | 1.024 |
| (0.083, 0, 0.125) | −1.120 | −0.526 | −0.144 | −0.003 | 0.267 | 0.710 |
| (0.083, 0.4, 0.125) | −0.648 | −0.285 | −0.136 | −0.005 | 0.489 | 0.788 |
| (−0.333, 0.1, 0.5) | −1.305 | −0.765 | −0.357 | −0.005 | 0.063 | 0.414 |
| (−0.167, 0.4, 0) | −0.553 | −0.160 | 0.006 | 0.309 | 0.571 | 0.798 |
| (−0.083, 0, 0.125) | −1.325 | −0.714 | −0.314 | −0.006 | 0.291 | 0.664 |
| (0.167, −0.2, 0.25) | −0.617 | −0.355 | −0.006 | 0.090 | 0.613 | 0.830 |
| (−0.25, 0.2, 0.5) | −1.150 | −0.732 | −0.133 | −0.006 | 0.448 | 0.863 |
| (0.083, 0.4, 0.25) | −0.707 | −0.420 | −0.349 | −0.007 | 0.475 | 0.686 |
| (−0.417, 0.4, 0.25) | −0.355 | −0.129 | 0.007 | 0.180 | 0.456 | 0.831 |
| (0.417, −0.3, 0.25) | −1.202 | −0.675 | −0.007 | 0.225 | 0.639 | 0.739 |
| (0.167, 0, 0.375) | −0.721 | −0.549 | −0.287 | 0.007 | 0.402 | 0.640 |
| (0.25, 0.5, 0.375) | −0.910 | −0.355 | 0.007 | 0.422 | 0.722 | 0.905 |
| (−0.083, 0.4, 0.5) | −0.844 | −0.622 | −0.263 | −0.007 | 0.499 | 0.640 |
| (0.417, 0.1, 0) | −1.391 | −1.061 | −0.327 | −0.008 | 0.153 | 0.869 |
| (−0.083, 0.1, 0.25) | −1.128 | −0.772 | −0.514 | 0.008 | 0.140 | 0.475 |
| (0.417, 0.3, 0.25) | −0.864 | −0.284 | −0.008 | 0.151 | 0.621 | 0.967 |
| (−0.333, 0.5, 0.25) | −0.643 | −0.399 | −0.008 | 0.488 | 0.611 | 1.037 |
| (−0.333, 0.4, 0.5) | −0.999 | −0.734 | −0.008 | 0.563 | 0.702 | 1.024 |
| (0.25, 0, 0) | −1.558 | −0.837 | 0.009 | 0.195 | 0.397 | 0.831 |
| (0.25, 0, 0.25) | −1.020 | −0.692 | −0.258 | −0.009 | 0.379 | 0.727 |
| (−0.167, 0.5, 0.375) | −0.881 | −0.163 | 0.009 | 0.358 | 0.448 | 0.658 |
| (0.5, 0.2, 0.5) | −1.247 | −0.735 | −0.508 | −0.009 | 0.325 | 0.643 |
| (−0.083, 0.4, 0) | −0.674 | −0.309 | −0.010 | 0.172 | 0.505 | 0.879 |
| (−0.083, −0.3, 0.25) | −1.139 | −0.601 | −0.010 | 0.304 | 0.509 | 0.930 |
| (0.167, −0.3, 0.375) | −0.785 | −0.549 | −0.010 | 0.186 | 0.668 | 0.768 |
| (0.25, −0.1, 0.375) | −0.865 | −0.593 | −0.282 | −0.010 | 0.220 | 0.573 |
| (−0.25, −0.1, 0.375) | −1.363 | −0.698 | −0.518 | −0.010 | 0.336 | 0.961 |
| (0.083, 0.1, 0) | −1.189 | −0.558 | −0.118 | −0.011 | 0.221 | 0.745 |
| (−0.083, 0.1, 0.125) | −1.311 | −0.812 | −0.335 | −0.013 | 0.289 | 0.508 |
| (0, 0, 0.25) | −1.043 | −0.694 | −0.401 | −0.013 | 0.372 | 0.474 |
| (0.5, −0.2, 0.25) | −1.499 | −0.707 | −0.298 | 0.013 | 0.348 | 0.444 |
| (−0.083, 0.1, 0.375) | −1.092 | −0.654 | −0.494 | 0.013 | 0.237 | 0.525 |
| (0, 0.4, 0.375) | −0.912 | −0.816 | −0.370 | −0.013 | 0.369 | 0.703 |
| (0, −0.4, 0.25) | −1.035 | −0.614 | 0.014 | 0.384 | 0.585 | 0.763 |
| (−0.333, 0.2, 0.5) | −1.326 | −0.670 | −0.180 | −0.014 | 0.338 | 0.749 |
| (−0.083, 0.4, 0.125) | −0.772 | −0.467 | −0.015 | 0.139 | 0.485 | 0.742 |
| (0.417, −0.4, 0.25) | −0.838 | −0.339 | −0.015 | 0.371 | 0.781 | 0.997 |
| (0.083, 0, 0.25) | −0.822 | −0.478 | −0.207 | −0.016 | 0.356 | 0.675 |
| (0.083, −0.3, 0.125) | −0.665 | −0.218 | −0.017 | 0.253 | 0.441 | 1.017 |
| (−0.417, −0.3, 0.125) | −1.419 | −0.853 | −0.171 | 0.017 | 0.846 | 1.004 |
| (0.083, 0.1, 0.125) | −1.268 | −0.530 | −0.062 | 0.018 | 0.179 | 0.574 |
| (−0.083, 0.2, 0.125) | −1.007 | −0.620 | −0.309 | 0.018 | 0.182 | 0.596 |
| (0.5, −0.2, 0.125) | −1.504 | −0.673 | −0.286 | 0.018 | 0.167 | 0.400 |
| (0.5, 0.2, 0.125) | −1.251 | −0.694 | 0.020 | 0.185 | 0.370 | 0.656 |
| (0.167, 0.4, 0.125) | −0.875 | −0.264 | 0.021 | 0.391 | 0.482 | 0.968 |
| (−0.083, 0.2, 0.375) | −1.133 | −0.633 | −0.526 | 0.021 | 0.146 | 0.616 |
| (0.5, 0.3, 0) | −1.101 | −0.634 | −0.205 | 0.022 | 0.694 | 0.908 |
| (−0.417, −0.2, 0.375) | −1.457 | −0.631 | −0.388 | −0.022 | 0.259 | 0.748 |
| (0.25, 0.5, 0.5) | −0.911 | −0.549 | −0.022 | 0.466 | 0.609 | 0.922 |
| (0.083, 0.5, 0.25) | −0.732 | −0.437 | −0.183 | 0.023 | 0.649 | 0.856 |
| (0.167, 0.1, 0.375) | −0.990 | −0.589 | −0.339 | 0.023 | 0.332 | 0.670 |
| (−0.25, 0.3, 0.5) | −0.997 | −0.508 | −0.240 | 0.023 | 0.659 | 0.911 |
| (−0.333, −0.4, 0.25) | −1.052 | −0.566 | −0.024 | 0.381 | 0.629 | 1.155 |
| (0.083, 0, 0.375) | −0.802 | −0.597 | −0.176 | −0.024 | 0.392 | 0.579 |
| (0.5, 0.4, 0.5) | −0.717 | −0.684 | −0.024 | 0.596 | 0.727 | 0.848 |
| (−0.333, −0.4, 0.125) | −0.987 | −0.782 | −0.025 | 0.268 | 0.997 | 1.359 |
| (0.083, −0.2, 0.25) | −0.658 | −0.433 | 0.025 | 0.251 | 0.524 | 0.852 |
| (−0.25, 0.3, 0.375) | −1.050 | −0.621 | −0.037 | 0.025 | 0.425 | 0.694 |
| (−0.25, 0.5, 0.375) | −0.948 | −0.115 | −0.025 | 0.373 | 0.599 | 0.807 |
| (0.5, 0, 0.5) | −1.432 | −1.234 | −0.589 | −0.320 | −0.025 | 0.612 |
| (0.167, 0.5, 0.375) | −0.912 | −0.426 | 0.026 | 0.237 | 0.554 | 0.837 |
| (0.083, −0.1, 0.375) | −0.936 | −0.532 | 0.026 | 0.114 | 0.537 | 0.652 |
| (0.25, 0.2, 0.5) | −1.094 | −0.829 | −0.489 | 0.026 | 0.505 | 0.637 |
| (−0.167, 0.4, 0.5) | −0.821 | −0.464 | 0.026 | 0.130 | 0.402 | 0.566 |
| (0.167, 0.1, 0.125) | −1.304 | −0.698 | −0.027 | 0.240 | 0.533 | 0.656 |
| (−0.167, 0.2, 0.25) | −1.183 | −0.695 | −0.409 | 0.027 | 0.311 | 0.853 |
| (0.083, −0.3, 0.25) | −0.714 | −0.381 | 0.027 | 0.361 | 0.530 | 0.791 |
| (−0.417, 0.3, 0.125) | −0.806 | −0.212 | −0.028 | 0.120 | 0.336 | 0.854 |
| (0.083, 0.3, 0.25) | −0.906 | −0.517 | −0.232 | 0.028 | 0.302 | 0.568 |
| (−0.417, 0.4, 0.5) | −0.939 | −0.717 | 0.029 | 0.680 | 0.849 | 0.891 |
| (0, −0.4, 0.125) | −1.089 | −0.413 | 0.030 | 0.444 | 0.569 | 0.819 |
| (−0.083, 0.2, 0) | −0.748 | −0.449 | −0.086 | 0.033 | 0.354 | 0.706 |
| (0.083, 0.3, 0.375) | −0.839 | −0.693 | −0.405 | 0.033 | 0.372 | 0.673 |
| (−0.417, −0.4, 0.375) | −1.107 | −0.318 | −0.034 | 0.230 | 0.591 | 0.914 |
| (−0.333, −0.2, 0.375) | −1.406 | −0.718 | −0.334 | 0.034 | 0.235 | 0.868 |
| (0, −0.1, 0.375) | −0.984 | −0.765 | −0.034 | 0.200 | 0.341 | 0.676 |
| (−0.083, 0.3, 0.125) | −0.762 | −0.453 | −0.214 | 0.035 | 0.312 | 0.636 |
| (0.25, 0.4, 0.125) | −0.739 | −0.383 | −0.035 | 0.639 | 0.730 | 1.145 |
| (−0.083, −0.1, 0.25) | −1.340 | −0.720 | 0.035 | 0.256 | 0.419 | 0.773 |
| (0.167, −0.2, 0.375) | −0.743 | −0.671 | 0.035 | 0.194 | 0.543 | 0.865 |
| (0.25, 0.4, 0) | −0.814 | −0.587 | −0.036 | 0.549 | 1.034 | 1.143 |
| (0.417, −0.2, 0.125) | −1.343 | −0.711 | −0.282 | 0.036 | 0.212 | 0.411 |
| (0.333, 0.3, 0.375) | −0.909 | −0.483 | −0.387 | 0.036 | 0.329 | 0.862 |
| (0.333, −0.3, 0.125) | −1.004 | −0.604 | 0.037 | 0.176 | 0.519 | 0.892 |
| (−0.083, 0.1, 0) | −1.047 | −0.665 | −0.120 | −0.038 | 0.341 | 0.704 |
| (0, 0.2, 0.125) | −1.015 | −0.847 | −0.200 | −0.038 | 0.262 | 0.386 |
| (0, 0.3, 0.375) | −1.056 | −0.775 | −0.498 | −0.038 | 0.236 | 0.609 |
| (0, 0.5, 0.5) | −1.003 | −0.786 | −0.266 | 0.038 | 0.394 | 0.803 |
| (0.25, −0.2, 0.25) | −0.978 | −0.735 | 0.039 | 0.227 | 0.527 | 0.736 |
| (0, −0.3, 0.375) | −0.954 | −0.724 | −0.039 | 0.322 | 0.410 | 0.728 |
| (0.167, 0.5, 0.5) | −1.011 | −0.421 | −0.039 | 0.315 | 0.508 | 0.660 |
| (0.083, −0.1, 0.125) | −0.772 | −0.422 | −0.171 | 0.040 | 0.394 | 0.764 |
| (0.333, 0, 0) | −1.507 | −0.778 | −0.359 | −0.041 | 0.295 | 0.875 |
| (−0.25, 0.2, 0.25) | −1.223 | −0.811 | −0.298 | 0.041 | 0.464 | 0.772 |
| (0, 0, 0.5) | −0.862 | −0.679 | −0.352 | 0.041 | 0.277 | 0.593 |
| (0.25, 0.4, 0.25) | −0.714 | −0.174 | −0.042 | 0.312 | 0.368 | 1.178 |
| (0.417, 0, 0.5) | −1.358 | −1.070 | −0.589 | −0.354 | 0.042 | 0.547 |
| (−0.167, 0.1, 0.25) | −1.113 | −0.625 | −0.478 | −0.043 | 0.325 | 0.917 |
| (−0.25, 0, 0.25) | −1.404 | −0.520 | −0.381 | −0.044 | 0.340 | 0.741 |
| (−0.417, −0.2, 0.25) | −1.495 | −0.733 | −0.319 | 0.044 | 0.394 | 0.541 |
| (−0.417, 0, 0.375) | −1.372 | −0.992 | −0.622 | −0.334 | 0.044 | 0.745 |
| (0, 0.3, 0.25) | −0.924 | −0.782 | −0.462 | 0.045 | 0.139 | 0.515 |
| (0.083, −0.4, 0.125) | −0.700 | −0.302 | −0.046 | 0.322 | 0.481 | 0.959 |
| (0.5, 0.4, 0.375) | −0.477 | −0.235 | −0.046 | 0.328 | 0.739 | 0.828 |
| (−0.417, 0.4, 0.375) | −0.653 | −0.242 | −0.046 | 0.469 | 0.581 | 0.796 |
| (0.333, 0, 0.125) | −1.400 | −0.882 | −0.466 | −0.047 | 0.555 | 0.881 |
| (−0.333, 0.4, 0.125) | −0.630 | −0.092 | −0.047 | 0.147 | 0.549 | 0.985 |
| (0.083, 0.5, 0.125) | −0.577 | −0.329 | −0.092 | 0.047 | 0.531 | 0.979 |
| (−0.083, −0.2, 0.375) | −1.199 | −0.726 | −0.047 | 0.304 | 0.453 | 0.712 |
| (−0.417, 0.1, 0.5) | −1.431 | −0.695 | −0.622 | −0.137 | 0.047 | 0.489 |
| (0.083, 0.1, 0.375) | −0.808 | −0.613 | −0.353 | −0.048 | 0.264 | 0.543 |
| (0.25, −0.3, 0.375) | −1.033 | −0.666 | −0.048 | 0.276 | 0.767 | 0.932 |
| (0.333, −0.4, 0.125) | −0.628 | −0.296 | 0.049 | 0.337 | 0.607 | 1.156 |
| (−0.167, 0.1, 0.375) | −1.089 | −0.630 | −0.490 | −0.049 | 0.423 | 0.881 |
| (0.167, 0.1, 0) | −1.483 | −0.491 | −0.050 | 0.195 | 0.575 | 0.729 |

For the density VASP printed:

```
       N       E                     dE             d eps       ncg     rms          rms(c)
DAV:   1    -0.615977806257E+03   -0.61598E+03   -0.64164E+00 32720   0.268E+01    0.112E+01
DAV:   2    -0.615786479757E+03    0.19133E+00   -0.12445E+00 35928   0.187E+01    0.783E+00
DAV:   3    -0.615794566747E+03   -0.80870E-02   -0.25467E-01 36560   0.106E+01    0.133E+00
DAV:   4    -0.615783738707E+03    0.10828E-01   -0.79632E-02 32736   0.796E+00    0.502E-01
DAV:   5    -0.615784818917E+03   -0.10802E-02   -0.20177E-02 38432   0.213E+00    0.191E-01
DAV:   6    -0.615784972593E+03   -0.15368E-03   -0.33039E-03 26704   0.828E-01    0.130E-01
DAV:   7    -0.615785048165E+03   -0.75572E-04   -0.80610E-04 17848   0.836E-01    0.446E-02
DAV:   8    -0.615785038946E+03    0.92193E-05   -0.40759E-04 17568   0.490E-01    0.157E-02
DAV:   9    -0.615785052677E+03   -0.13731E-04   -0.16335E-04 14632   0.123E-01    0.142E-02
DAV:  10    -0.615785055279E+03   -0.26021E-05   -0.52593E-05 12464   0.773E-02    0.937E-03
DAV:  11    -0.615785052840E+03    0.24392E-05   -0.15075E-05 12400   0.697E-02
   1 F= -.61578505E+03 E0= -.61577287E+03  d E =-.243577E-01
```

### The Fermi surface

Counting the electrons on the fine mesh at 300 K puts the Fermi level −7 meV from VASP's. The sheets are:

| Band | Share of the zone filled | States per eV and cell | Speed (10⁶ m/s) | Width (eV) |
| --- | --- | --- | --- | --- |
| 141 | 0.801 | 2.61 | 0.51 | 1.23 |
| 142 | 0.198 | 2.26 | 0.48 | 1.52 |

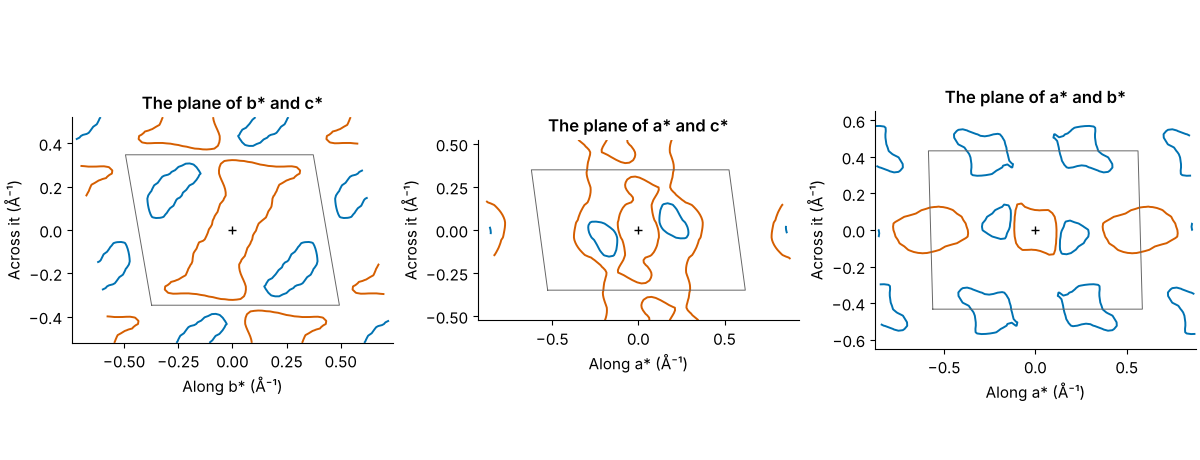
The Fermi surface of BaZn3Au5 (S248), cut by three planes through Γ, which the cross marks. The grey outline is one cell of the reciprocal lattice, whose a*, b* and c* lie along the Cartesian directions (0.99, −0.06, −0.13), (0.01, 0.99, −0.16) and (0.00, −0.01, 1.00). Colours tell the bands apart.

### Conduction

With one time τ between collisions, σ/τ = e² ∑ vv (−∂f/∂E) over a unit volume. At 300 K, in 10¹⁹ S/(m s), it is:

```
   13.760     2.393    -0.508
    2.393    23.693    -0.150
   -0.508    -0.150    15.433
```

Each principal value gives a plasma energy ħ√(σ/τε₀). With one free path λ instead, σ/λ is the same sum with each term over its speed. In 10¹⁴ S/m² it is:

```
    2.775     0.462    -0.007
    0.462     4.066    -0.109
   -0.007    -0.109     2.896
```

2 bands cross the Fermi level, with 0.28 states per eV and atom and a root mean square speed of 0.49×10⁶ m/s. The unscreened plasma energies along the principal axes are 2.5, 2.8 and 3.4 eV. The product of the resistivity and the free path is 31×10⁻¹⁶ Ω m², the inverse of the mean σ/λ, which is for grains side by side.

| T (K) | Fermi level (meV) | States per eV and atom | σ/τ (S/(m s)) | σ/τ on the coarser mesh | S (μV/K) | S on the coarser mesh |
| --- | --- | --- | --- | --- | --- | --- |
| 300 | −7 | 0.279 | 1.76×10²⁰ | 1.08×10²⁰ | +4.7 | +5.1 |
| 600 | −11 | 0.281 | 1.79×10²⁰ | 1.08×10²⁰ | +8.2 | +8.2 |
| 900 | −15 | 0.283 | 1.81×10²⁰ | 1.08×10²⁰ | +10.2 | +10.8 |

### Limits

Spin–orbit coupling, which is strong on Au, may split bands and reshape the sheets. A mesh twice as coarse, on the same density, changes the mean σ/τ by 39%, and a Fourier series smooths the places where bands cross. Spin–orbit coupling is left out. The time between collisions wasn't calculated, since that needs the coupling to phonons, so no resistivity is predicted. One time for all carriers often gives a metal's Seebeck coefficient the wrong sign.
